# The vibrations of Na5SbO

The nominal charges in Na5SbO are Na +1, Sb -3 and O -2. These are the harmonic vibrations of its low states, in a learned interatomic potential.

## S1, at 0.0 meV/atom

Harmonic phonons, in a supercell of 56 atoms: the mean frequency is 5.21 THz and the highest 11.61 THz.
This small supercell only interpolates most wave vectors, so imaginary modes in it are weak evidence of instability. They came out at q = (0.5, 0, 0), 0.54i THz; q = (0.5, 0, 0.5), 0.53i THz.
On the mesh, 0.2% of the modes came out below 0.3i THz. Imaginary modes count as real in what follows.
The zero-point energy is 32.3 meV/atom. The vibrational free energy is -23.2 meV/atom at 300 K and -332.6 at 900 K, with entropies of 4.11 and 7.31 k per atom.

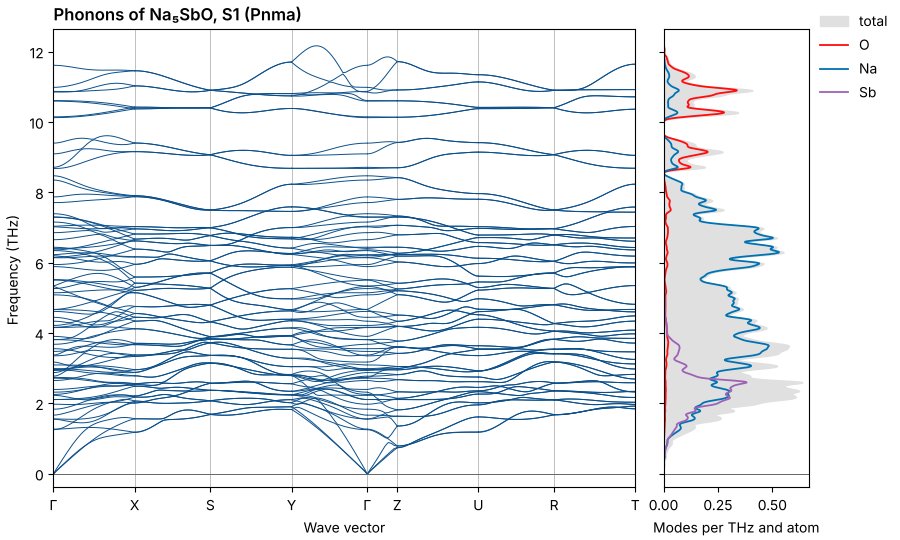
The phonon dispersion of S1, the lowest state, and its density of states by element, from finite displacements in a supercell of 896 atoms in the learned potential, with no splitting of longitudinal and transverse optical modes at Γ. No branch is imaginary. The search's smaller supercell had given 0.54i THz at q = (0.5, 0, 0), which this one doesn't bear out. The top tenth of the frequency range, which ends near 12.1 THz, is 82% O and 18% Na by kinetic energy, and the lowest 15% of the modes are 49% Na and 49% Sb.

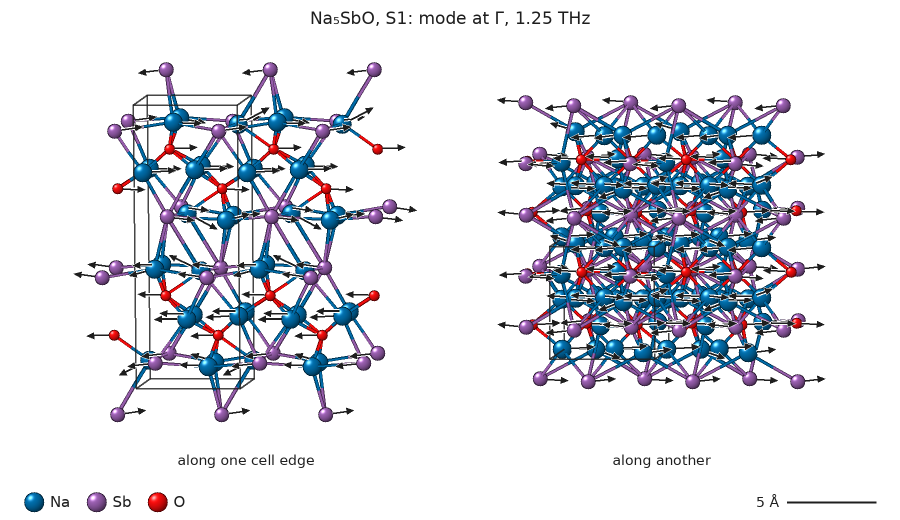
The lowest optical mode at Γ, in S1: 1.25 THz (42 cm⁻¹). By kinetic energy it is 48% Na and 46% Sb. The arrows give the atoms' displacements, much enlarged and seen along two edges of the cell. Those under 15% of the largest are left out.

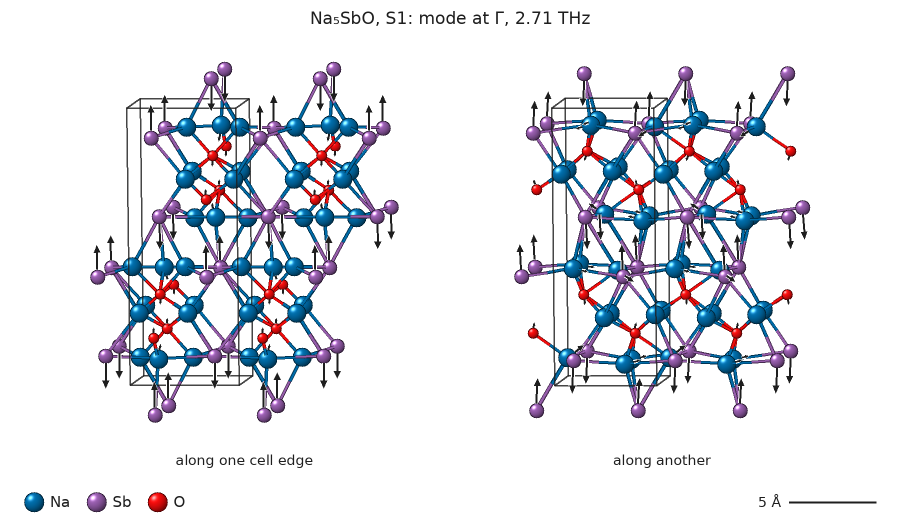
The mode at Γ in which Sb carries most of the motion, in S1: 2.71 THz (90 cm⁻¹). By kinetic energy it is 93% Sb. The arrows give the atoms' displacements, much enlarged and seen along two edges of the cell. Those under 15% of the largest are left out.

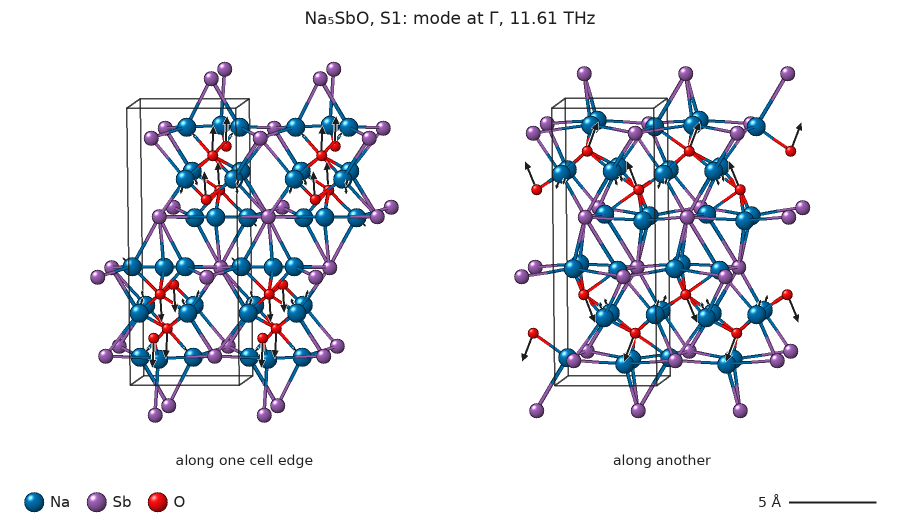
The highest mode at Γ, in S1: 11.61 THz (387 cm⁻¹). By kinetic energy it is 76% O and 23% Na. The arrows give the atoms' displacements, much enlarged and seen along two edges of the cell. Those under 15% of the largest are left out.

## S2, at +0.4 meV/atom

Harmonic phonons, in a supercell of 42 atoms: the mean frequency is 5.21 THz and the highest 11.32 THz.
At Γ, in THz: 0.00 0.00 0.00 1.78 1.80 1.88 2.21 2.51 2.63 2.68 2.77 2.79 2.90 3.18 3.33 3.81 3.84 4.05 4.49 4.61 4.64 4.99 5.05 5.24 5.35 5.91 5.95 6.19 6.41 6.54 6.88 7.05 7.18 7.27 7.85 8.31 8.77 9.30 10.18 10.44 10.64 10.92
At the few wave vectors tested for instability, no mode lies below 0.3i THz.
The zero-point energy is 32.3 meV/atom. The vibrational free energy is -23.2 meV/atom at 300 K and -332.7 at 900 K, with entropies of 4.11 and 7.31 k per atom.

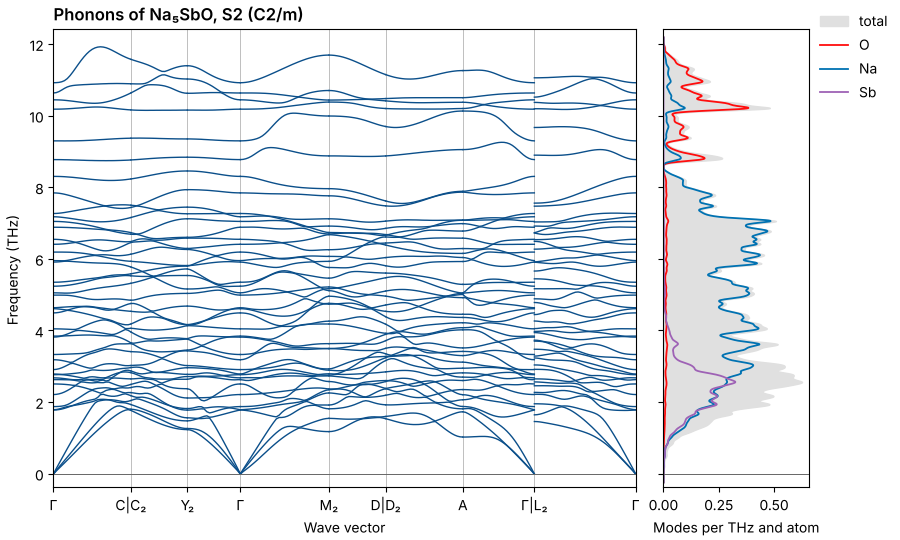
The phonon dispersion of S2, at +0.4 meV/atom, and its density of states by element, from finite displacements in a supercell of 448 atoms in the learned potential, with no splitting of longitudinal and transverse optical modes at Γ. No branch is imaginary. The top tenth of the frequency range, which ends near 12.0 THz, is 83% O and 17% Na by kinetic energy, and the lowest 15% of the modes are 50% Na and 48% Sb.

## S3, at +2.2 meV/atom

Harmonic phonons, in a supercell of 56 atoms: the mean frequency is 5.20 THz and the highest 11.39 THz.
This small supercell only interpolates most wave vectors, so imaginary modes in it are weak evidence of instability. They came out at q = (0.5, 0, 0), 0.88i THz; q = (0.5, 0, 0.5), 0.84i THz.
The zero-point energy is 32.3 meV/atom. The vibrational free energy is -23.4 meV/atom at 300 K and -333.3 at 900 K, with entropies of 4.12 and 7.32 k per atom.

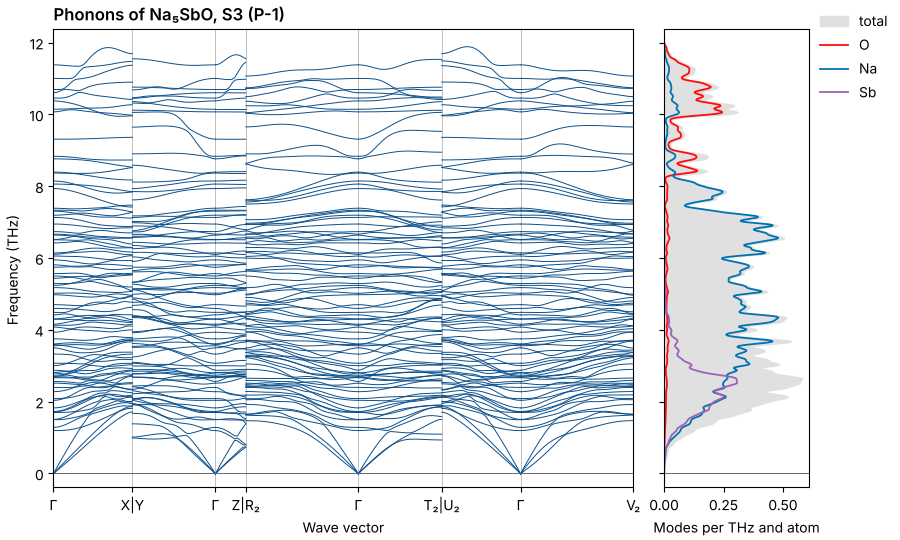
The phonon dispersion of S3, at +2.2 meV/atom, and its density of states by element, from finite displacements in a supercell of 896 atoms in the learned potential, with no splitting of longitudinal and transverse optical modes at Γ. No branch is imaginary by more than 0.1i THz. The search's smaller supercell had given 0.88i THz at q = (0.5, 0, 0), which this one doesn't bear out. The top tenth of the frequency range, which ends near 11.9 THz, is 84% O and 16% Na by kinetic energy, and the lowest 15% of the modes are 50% Na and 48% Sb.
